# Growing a film: the amorphous limit and substrates: K2CrPdO5, polymorph S43

The nominal charges in K2CrPdO5 are K +1, Cr +6, Pd +2 and O -2.

Five copies of S1, of 108 atoms each, were melted in the learned potential at 2500 K, which is superheated and no melting point, and held there for 8 ps. Each liquid was relaxed as it stood, and also cooled from 1875 to 500 K at 43 K/ps and then relaxed.

To melt it, the crystal was expanded and heated in steps. The slowest element's mean square displacement in each step, as the median of the five, and then in each held liquid over its second half:
```
1200 K  0.29 Å²
1600 K  0.70 Å²
2000 K  1.55 Å²
2500 K  5.25 Å²
in the liquids: 17.7 15.4 20.4 11.5 13.0 Å²
```

Energies in meV/atom at 0 K. Strongest Bragg peak (S1 has 0.43; above 0.5 not counted as a glass, a test that a recrystallised sample would pass here). Share of the nominal anions bonded to another one.
```
melt  quench   E - E(S1)  V/V(S1)  Bragg peak  paired anions
   1  at once     +128.0     1.06        0.13           0.03  not fully relaxed
   2  at once     +136.7     1.02        0.14           0.10
   3  at once     +115.9     1.03        0.17           0.03
   4  at once     +123.6     1.08        0.14           0.07
   5  at once      +94.8     1.02        0.17           0.03
   1  cooled       +81.2     1.00        0.28           0.03
   2  cooled       +79.8     1.09        0.11           0.03
   3  cooled       +58.1     1.04        0.17           0.00
   4  cooled       +78.7     1.01        0.16           0.07
   5  cooled       +56.5     1.02        0.15           0.00
at once: 5 glasses, lowest +94.8, mean +119.8, standard deviation 15.9
cooled: 5 glasses, lowest +56.5, mean +70.9, standard deviation 12.4
```

The samples are small and were cooled in picoseconds, so a real amorphous film would lie lower, and the limit is an upper bound. The standard deviation is between melts, and leaves out the error of the potential. Only lattices were compared, with nothing calculated of the interface or of reactions at it. Matches in large cells often arise by chance.

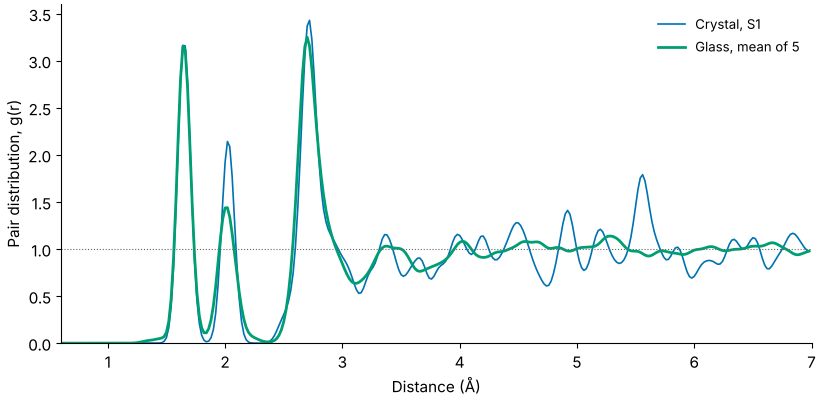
The pair distribution of all atoms in S1 and in the cooled glasses, broadened by 0.05 Å.

Each close polymorph's matches follow. Planes are indexed in the conventional cell on the first line, and a positive strain stretches the film.

```
S43: P2_1/m, a b c 7.180 5.441 13.857, angles 90.0 90.5 90.0, from DFT
substrate  face        film plane  cells, film:substrate  area (Å²)  film's strains (%)
GaP        (1 1 0)     (1 0 -1)                      1:4       83.7  -0.03 -1.11
Si         (1 1 0)     (1 0 -1)                      1:4       83.5  -0.11 -1.19
AlN        (0 0 0 1)   (1 0 -1)                     1:10       83.3  -0.32 -1.26
SrTiO3     (1 1 0)     (1 0 -1)                      1:4       85.9  +1.30 +0.20
CaF2       (1 1 0)     (1 0 -1)                      1:4       82.9  -0.51 -1.59
Pt         (1 1 1)     (0 0 1)                      2:12       80.2  +2.12 +0.51
substrates that match: 9 of 29, the first 6 shown
```

```
S1: P2_1, a b c 8.398 5.570 13.113, angles 90.0 100.3 90.0, from DFT
substrate  face        film plane  cells, film:substrate  area (Å²)  film's strains (%)
LiF        (0 0 1)     (0 0 1)                       1:6       47.5  +0.99 +0.46
ZnO        (0 0 0 1)   (1 0 0)                       1:8       72.3  +0.47 -1.45
Pt         (1 1 1)     (1 0 -1)                     1:12       80.2  +1.30 -0.25
GaP        (0 0 1)     (1 0 1)                       1:6       88.8  -2.34 -2.82
Si         (0 0 1)     (1 0 1)                       1:6       88.6  -2.43 -2.90
NaCl       (0 0 1)     (1 0 1)                       1:6       92.4  -0.33 -0.81
substrates that match: 12 of 29, the first 6 shown
```

```
S2: P-1, a b c 5.520 8.312 13.409, angles 79.5 85.4 86.9, from DFT
substrate  face        film plane  cells, film:substrate  area (Å²)  film's strains (%)
SiC        (0 0 0 1)   (0 0 1)                      2:11       90.0  +0.40 -2.16
Pt         (1 1 1)     (0 1 1)                      1:12       80.2  +2.59 -1.82
SrTiO3     (1 1 0)     (0 1 2)                       1:5      107.4  +0.79 -0.36
AlN        (0 0 0 1)   (0 0 1)                      2:11       91.6  +1.30 -1.29
ZnO        (0 0 0 1)   (0 1 2)                      1:12      108.5  +1.51 -0.06
GaP        (1 1 0)     (0 1 2)                       1:5      104.6  -0.52 -1.67
substrates that match: 10 of 29, the first 6 shown
```

```
S3: P1, a b c 5.534 8.326 13.278, angles 79.5 89.9 86.6, from DFT
substrate  face        film plane  cells, film:substrate  area (Å²)  film's strains (%)
ZnO        (0 0 0 1)   (0 1 0)                       1:8       72.3  +1.13 -2.67
Pt         (1 1 1)     (0 1 1)                      1:12       80.2  +2.22 -1.03
SiC        (0 0 0 1)   (0 0 1)                      2:11       90.0  +0.20 -2.34
LiF        (0 0 1)     (0 1 1)                      1:10       79.1  +2.30 -2.48
AlN        (0 0 0 1)   (0 0 1)                      2:11       91.6  +1.10 -1.46
NaCl       (0 0 1)     (0 1 -1)                      1:6       92.4  +1.21 -2.32
substrates that match: 8 of 29, the first 6 shown
```

```
S4: P1, a b c 5.586 8.418 13.232, angles 78.9 81.6 87.5, from DFT
substrate  face        film plane  cells, film:substrate  area (Å²)  film's strains (%)
LiF        (0 0 1)     (0 0 1)                       1:6       47.5  +2.71 -1.65
Pt         (1 1 1)     (0 0 1)                      2:14       93.6  +1.82 -2.20
ZnO        (0 0 0 1)   (1 0 0)                      1:12      108.5  +1.64 -2.34
AlN        (0 0 0 1)   (0 0 1)                      2:11       91.6  +0.16 -2.62
KTaO3      (0 0 1)     (0 0 1)                       2:6       95.1  +2.83 -1.53
NaCl       (0 0 1)     (0 0 1)                       2:6       92.4  +1.37 -2.93
substrates that match: 6 of 29
```

```
S10: P1, a b c 5.465 8.320 13.828, angles 76.9 86.6 88.0, from DFT
substrate  face        film plane  cells, film:substrate  area (Å²)  film's strains (%)
SiC        (0 0 0 1)   (0 0 1)                      2:11       90.0  +1.58 -2.48
Pt         (1 1 1)     (0 1 1)                      1:12       80.2  +2.92 -1.13
Si         (1 1 0)     (0 1 2)                       1:5      104.4  +1.00 -0.80
GaP        (1 1 0)     (0 1 2)                       1:5      104.6  +1.08 -0.72
CaF2       (1 1 0)     (0 1 2)                       1:5      103.6  +0.59 -1.20
SrTiO3     (1 1 1)     (0 1 2)                       1:4      105.2  +1.22 -0.26
substrates that match: 9 of 29, the first 6 shown
```

```
S6: P1, a b c 5.483 8.396 13.447, angles 100.7 90.7 92.7, from DFT
substrate  face        film plane  cells, film:substrate  area (Å²)  film's strains (%)
Pt         (1 1 1)     (0 1 -1)                     1:12       80.2  +2.72 -1.52
AlN        (0 0 0 1)   (0 0 1)                      2:11       91.6  +1.99 -2.30
LiF        (0 0 1)     (0 1 1)                      1:12       94.9  +2.70 -1.57
KTaO3      (0 0 1)     (0 1 1)                       1:6       95.1  +2.83 -1.45
NaCl       (0 0 1)     (0 1 1)                       1:6       92.4  +1.37 -2.85
SrTiO3     (1 1 0)     (0 1 -2)                      1:5      107.4  +2.90 -2.10
substrates that match: 6 of 29
```

```
S7: P2_1, a b c 8.410 5.574 13.225, angles 90.0 102.4 90.0, from DFT
substrate  face        film plane  cells, film:substrate  area (Å²)  film's strains (%)
LiF        (0 0 1)     (0 0 1)                       1:6       47.5  +0.90 +0.32
ZnO        (0 0 0 1)   (1 0 0)                       1:8       72.3  +0.39 -2.28
Pt         (1 1 1)     (1 0 -1)                     1:12       80.2  +2.67 -0.33
GaP        (0 0 1)     (0 0 1)                       2:6       88.8  -2.43 -2.99
NaCl       (0 0 1)     (0 0 1)                       2:6       92.4  -0.42 -0.99
KTaO3      (0 0 1)     (0 0 1)                       2:6       95.1  +1.02 +0.44
substrates that match: 13 of 29, the first 6 shown
```

```
S9: P1, a b c 5.507 8.342 13.525, angles 102.0 91.1 90.4, from DFT
substrate  face        film plane  cells, film:substrate  area (Å²)  film's strains (%)
LiF        (0 0 1)     (0 0 1)                       1:6       47.5  +2.27 +1.01
Pt         (1 1 1)     (0 1 -1)                     1:12       80.2  +1.96 -0.36
GaP        (0 0 1)     (0 0 1)                       2:6       88.8  -1.10 -2.32
Si         (0 0 1)     (0 0 1)                       2:6       88.6  -1.19 -2.40
CaF2       (0 0 1)     (0 0 1)                       2:6       87.9  -1.58 -2.79
NaCl       (0 0 1)     (0 0 1)                       2:6       92.4  +0.93 -0.31
substrates that match: 13 of 29, the first 6 shown
```

```
S8: P1, a b c 5.528 8.344 13.240, angles 80.9 89.3 88.3, from DFT
substrate  face        film plane  cells, film:substrate  area (Å²)  film's strains (%)
LiF        (0 0 1)     (0 0 1)                       1:6       47.5  +3.00 -0.07
ZnO        (0 0 0 1)   (0 1 0)                       1:8       72.3  +1.34 -2.50
Pt         (1 1 1)     (0 1 1)                      1:12       80.2  +0.58 -0.48
SiC        (0 0 0 1)   (0 0 1)                      2:11       90.0  +0.61 -2.97
SrTiO3     (1 1 0)     (0 1 2)                       1:5      107.4  +0.41 -1.27
NaCl       (0 0 1)     (0 1 -1)                      1:6       92.4  +1.32 -1.30
substrates that match: 11 of 29, the first 6 shown
```

```
S5: P2_1, a b c 8.454 5.484 13.503, angles 90.0 101.4 90.0, from DFT
substrate  face        film plane  cells, film:substrate  area (Å²)  film's strains (%)
LiF        (0 0 1)     (0 0 1)                       1:6       47.5  +2.56 -0.21
Pt         (1 1 1)     (1 0 -1)                     1:12       80.2  +1.31 -0.08
SrTiO3     (1 1 0)     (1 0 -2)                      1:5      107.4  +0.50 +0.22
GaP        (1 1 0)     (1 0 -2)                      1:5      104.6  -0.82 -1.10
Si         (1 1 0)     (1 0 -2)                      1:5      104.4  -0.90 -1.18
NaCl       (0 0 1)     (0 0 1)                       2:6       92.4  +1.23 -1.51
substrates that match: 9 of 29, the first 6 shown
```

```
S32: P1, a b c 5.595 10.102 12.335, angles 105.9 90.4 106.0, from DFT
substrate  face        film plane  cells, film:substrate  area (Å²)  film's strains (%)
Pt         (1 1 1)     (0 0 1)                       1:8       53.5  -0.69 -0.88
Ge         (1 1 0)     (0 1 0)                       1:3       67.8  +1.09 -2.79
GaAs       (1 1 0)     (0 1 0)                       1:3       67.7  +1.01 -2.87
GaP        (0 0 1)     (0 1 -1)                      1:5       74.0  +2.03 -2.80
Si         (0 0 1)     (0 1 -1)                      1:5       73.8  +1.94 -2.88
ZnO        (0 0 0 1)   (0 0 1)                      2:12      108.5  +0.03 -0.17
substrates that match: 10 of 29, the first 6 shown
```

```
S24: C2, a b c 19.436 5.613 12.334, angles 90.0 106.4 90.0, from DFT
substrate  face        film plane  cells, film:substrate  area (Å²)  film's strains (%)
Pt         (1 1 1)     (0 0 1)                       1:8       53.5  -0.98 -1.02
Ge         (1 1 0)     (1 0 0)                       1:3       67.8  +0.73 -2.75
GaAs       (1 1 0)     (1 0 0)                       1:3       67.7  +0.65 -2.83
ZnO        (0 0 0 1)   (0 0 1)                      2:12      108.5  -0.26 -0.30
KTaO3      (1 1 1)     (0 0 1)                       2:4      109.9  +0.37 +0.33
SrTiO3     (1 1 1)     (0 0 1)                       2:4      105.2  -1.77 -1.81
substrates that match: 8 of 29, the first 6 shown
```

Those substrates' conventional cells, in Å, as relaxed in r²SCAN+rVV10:
```
GaP      F-43m     5.439 5.439 5.439
Si       Fd-3m     5.434 5.434 5.434
AlN      P6_3mc    3.101 3.101 4.969
SrTiO3   Pm-3m     3.897 3.897 3.897
CaF2     Fm-3m     5.413 5.413 5.413
Pt       Fm-3m     3.929 3.929 3.929
LiF      Fm-3m     3.977 3.977 3.977
ZnO      P6_3mc    3.231 3.231 5.201
NaCl     Fm-3m     5.551 5.551 5.551
SiC      P6_3mc    3.074 3.074 10.063
KTaO3    Pm-3m     3.982 3.982 3.982
Ge       Fd-3m     5.654 5.654 5.654
GaAs     F-43m     5.649 5.649 5.649
```
